# Adsorption of small molecules: Tl2GaRhF6, polymorph S1

The nominal charges in Tl2GaRhF6 are Tl +1, Ga +1, Rh +3 and F -1.

## Set-up

The slabs are cut from polymorph S1, as DFT relaxed it. Its indices are those of the surface energies.

The adsorption energy is E = E_both − E_slab − E_molecule, which is negative where the molecule binds. It bears on how the crystal takes to air, and on its use as a sensor or a catalyst.

The face is (1 0 −1), on its best cut. It is the upper side of the (1 0 −1) slab, whose other side differs and isn't searched. It is in a slab of 80 atoms whose surface cell is 10.39 by 11.98 Å at 105.5°, with one molecule in it. The sites are searched in PET-MAD, an open machine-learned potential trained on r²SCAN, with the D3 dispersion correction added. D3 alone treats Rh as Ag. In each try the molecule is turned at random, lowered at a random place until it touches, and relaxed together with 19 of the slab's atoms. Those over 4 Å under the top are held. Water is also started split, as OH and H. A molecule counts as split if its own bonds have changed. After each try the molecule is taken away and the face relaxed again. If that lies over 0.05 eV under the clean face, the molecule has also set off a change of the face, and E_slab is the changed face's energy. A try doesn't count if it gains over 6 eV, if it only swaps an H with the slab, or if the molecule or a piece of it ends over 4.5 Å from the slab.

## The search

PET-MAD returned −393.2419 eV for the clean slab, and the following for the molecules alone.

| Molecule | Energy (eV) | Bonds (Å) |
| --- | --- | --- |
| H₂O | −15.3019 | O–H 0.96, O–H 0.96 |
| CO₂ | −24.7570 | C–O 1.16, C–O 1.16 |
| CO | −16.0395 | O–C 1.13 |
| NH₃ | −20.7768 | N–H 1.01, N–H 1.01, N–H 1.01 |

### H₂O

The contacts are the shortest distance from each of the molecule's elements to the slab, and name the molecule's atom first. The height is its mean above the face's outermost atom.

| Started | Ended | Energy (eV) | E_slab (eV) | Adsorption energy (eV) | Its bonds (Å) | Closest contacts (Å) | Height (Å) | Face's largest move (Å) | Counts |
| --- | --- | --- | --- | --- | --- | --- | --- | --- | --- |
| whole | whole | −409.7136 | −393.2419 | −1.170 | O–H 0.96, O–H 1.02 | H–F 1.50, O–Ga 2.07 | −1.15 | 1.03 | yes |
| split | whole | −409.7133 | −393.2419 | −1.169 | O–H 0.96, O–H 1.02 | H–F 1.50, O–Ga 2.07 | −1.16 | 1.03 | yes |
| whole | whole | −409.7124 | −393.2419 | −1.169 | O–H 0.96, O–H 1.02 | H–F 1.50, O–Ga 2.07 | −1.10 | 1.06 | yes |
| whole | whole | −409.7124 | −393.2419 | −1.169 | O–H 0.96, O–H 1.02 | H–F 1.50, O–Ga 2.07 | −1.18 | 1.02 | yes |
| whole | whole | −409.2781 | −393.2419 | −0.734 | O–H 0.96, O–H 0.99 | H–F 1.59, O–F 2.58 | −1.00 | 0.34 | yes |
| whole | whole | −409.2780 | −393.2419 | −0.734 | O–H 0.96, O–H 0.99 | H–F 1.60, O–F 2.58 | −1.03 | 0.41 | yes |
| whole | whole | −409.2638 | −393.2419 | −0.720 | O–H 0.97, O–H 0.97 | H–F 1.94, O–Tl 2.65 | −1.65 | 0.21 | yes |
| whole | whole | −409.2631 | −393.2419 | −0.719 | O–H 0.97, O–H 0.97 | H–F 1.99, O–Tl 2.66 | −1.68 | 0.18 | yes |
| split | whole | −409.2216 | −393.2419 | −0.678 | O–H 0.96, O–H 0.98 | H–F 1.79, O–Tl 2.56 | −2.56 | 2.52 | yes |
| whole | whole | −409.1968 | −393.2419 | −0.653 | O–H 0.96, O–H 1.00 | O–Ga 2.05, H–F 2.30 | 0.28 | 0.63 | yes |
| whole | whole | −409.1967 | −393.2419 | −0.653 | O–H 0.97, O–H 0.97 | O–Ga 2.14, H–F 2.19 | 0.45 | 0.79 | yes |
| split | whole | −409.1437 | −393.2419 | −0.600 | O–H 0.97, O–H 0.99 | H–F 1.65, O–Tl 2.50 | −2.00 | 1.67 | yes |
| split | split | −409.1382 | −393.2419 | −0.594 | O–H 0.96 | H–F 1.03, O–Ga 1.78 | 0.71 | 1.72 | yes, though still falling |
| split | whole | −409.1075 | −393.2419 | −0.564 | O–H 0.96, O–H 0.98 | H–F 1.75, O–F 2.68 | −1.06 | 0.28 | yes |
| whole | whole | −409.1021 | −393.2419 | −0.558 | O–H 0.97, O–H 0.97 | O–Ga 2.16, H–F 2.26 | −0.23 | 1.70 | yes |
| whole | whole | −409.0612 | −393.2419 | −0.517 | O–H 0.96, O–H 0.98 | H–F 1.67, O–F 2.63 | −0.67 | 1.09 | yes |
| split | whole | −409.0122 | −393.2419 | −0.468 | O–H 0.96, O–H 0.97 | H–F 1.73, O–F 2.64 | −0.45 | 0.26 | yes |
| whole | whole | −409.0100 | −393.2419 | −0.466 | O–H 0.96, O–H 0.97 | H–F 1.74, O–F 2.65 | −0.44 | 0.23 | yes |
| split | whole | −408.8679 | −393.2419 | −0.324 | O–H 0.96, O–H 0.96 | H–F 2.26, O–Tl 3.07 | 0.19 | 0.55 | yes |
| split | split | −408.8317 | −393.2419 | −0.288 | O–H 0.96 | H–F 0.95, O–Ga 1.76 | 0.64 | 3.96 | yes |
| split | split | −408.7956 | −393.2419 | −0.252 | O–H 0.96 | H–F 0.96, O–Ga 1.79 | 0.59 | 2.80 | yes |
| split | split | −408.7857 | −393.2419 | −0.242 | O–H 0.97 | H–F 1.01, O–Ga 1.86 | −2.53 | 3.00 | yes |
| whole | whole | −408.6331 | −393.2419 | −0.089 | O–H 0.96, O–H 0.96 | H–F 2.02, O–F 2.98 | 2.48 | 0.12 | yes |
| whole | whole | −408.6046 | −393.2419 | −0.061 | O–H 0.96, O–H 0.96 | H–F 2.30, O–F 2.97 | 2.17 | 0.12 | yes |
| split | split | −408.0008 | −393.2419 | 0.543 | O–H 0.97 | H–Ga 1.53, O–Rh 1.94 | 0.45 | 1.68 | yes |
| split | split | −407.4537 | −393.2419 | 1.090 | O–H 0.97 | H–Tl 1.68, O–Tl 2.27 | −1.35 | 0.71 | yes |
| split | split | −407.0914 | −393.2419 | 1.452 | O–H 0.96 | O–Ga 1.85, H–Tl 2.06 | −0.91 | 1.48 | yes |
| split | split | −406.3516 | −393.2419 | 2.192 | O–H 0.96 | O–Ga 1.79, H–Tl 1.89 | 0.59 | 1.66 | yes, though still falling |

### CO₂

| Started | Ended | Energy (eV) | E_slab (eV) | Adsorption energy (eV) | Its bonds (Å) | Closest contacts (Å) | Height (Å) | Face's largest move (Å) | Counts |
| --- | --- | --- | --- | --- | --- | --- | --- | --- | --- |
| whole | whole | −418.5427 | −393.2419 | −0.544 | C–O 1.16, C–O 1.16 | C–F 2.71, O–F 2.91 | −0.89 | 0.18 | yes |
| whole | whole | −418.5318 | −393.2419 | −0.533 | C–O 1.16, C–O 1.16 | C–F 2.64, O–F 2.86 | −0.26 | 0.11 | yes |
| whole | whole | −418.4983 | −393.2419 | −0.499 | C–O 1.16, C–O 1.16 | C–F 2.78, O–F 2.89 | −0.41 | 0.22 | yes |
| whole | whole | −418.4728 | −393.2419 | −0.474 | C–O 1.16, C–O 1.16 | C–F 2.82, O–F 2.99 | −0.25 | 0.16 | yes |
| whole | whole | −418.4692 | −393.2419 | −0.470 | C–O 1.16, C–O 1.16 | C–F 2.62, O–F 2.84 | −0.21 | 0.13 | yes |
| whole | whole | −418.4649 | −393.2419 | −0.466 | C–O 1.16, C–O 1.17 | O–Rh 2.23, C–Rh 2.93 | −0.11 | 0.38 | yes |
| whole | whole | −418.4113 | −393.2419 | −0.412 | C–O 1.15, C–O 1.17 | C–F 2.68, O–Ga 2.72 | 1.06 | 0.40 | yes |
| whole | whole | −418.3799 | −393.2419 | −0.381 | C–O 1.16, C–O 1.16 | C–F 2.84, O–Tl 2.95 | −0.65 | 0.22 | yes |
| whole | whole | −418.3723 | −393.2419 | −0.373 | C–O 1.16, C–O 1.16 | C–F 2.85, O–F 3.03 | 0.87 | 0.07 | yes |
| whole | whole | −418.2750 | −393.2419 | −0.276 | C–O 1.16, C–O 1.16 | O–Tl 3.35, C–F 3.47 | 0.52 | 0.09 | yes |
| whole | whole | −418.2739 | −393.2419 | −0.275 | C–O 1.16, C–O 1.16 | O–Tl 3.31, C–Tl 3.75 | 1.24 | 0.15 | yes |
| whole | whole | −418.2701 | −393.2419 | −0.271 | C–O 1.16, C–O 1.16 | C–F 2.74, O–F 2.96 | 1.59 | 0.27 | yes |
| whole | whole | −418.2595 | −393.2419 | −0.261 | C–O 1.16, C–O 1.16 | O–Tl 3.24, C–Tl 3.96 | 1.28 | 0.12 | yes |
| whole | whole | −418.2390 | −393.2419 | −0.240 | C–O 1.16, C–O 1.16 | C–F 2.78, O–F 2.98 | 2.49 | 0.08 | yes |

### CO

| Started | Ended | Energy (eV) | E_slab (eV) | Adsorption energy (eV) | Its bonds (Å) | Closest contacts (Å) | Height (Å) | Face's largest move (Å) | Counts |
| --- | --- | --- | --- | --- | --- | --- | --- | --- | --- |
| whole | whole | −409.5248 | −393.2419 | −0.243 | O–C 1.12 | C–F 3.02, O–F 3.12 | −0.86 | 0.06 | yes |
| whole | whole | −409.5225 | −393.2419 | −0.241 | O–C 1.13 | O–F 3.08, C–F 3.10 | −0.28 | 0.09 | yes |
| whole | whole | −409.5162 | −393.2419 | −0.235 | O–C 1.13 | C–F 2.94, O–F 3.09 | −0.18 | 0.08 | yes, though still falling |
| whole | whole | −409.5015 | −393.2419 | −0.220 | O–C 1.13 | C–F 2.90, O–F 3.20 | −0.82 | 0.10 | yes |
| whole | whole | −409.4950 | −393.2419 | −0.214 | O–C 1.13 | C–F 2.83, O–F 3.09 | −0.32 | 0.07 | yes |
| whole | whole | −409.4918 | −393.2419 | −0.210 | O–C 1.13 | C–F 2.85, O–F 3.04 | −0.03 | 0.09 | yes |
| whole | whole | −409.4398 | −393.2419 | −0.158 | O–C 1.13 | C–F 2.91, O–F 3.21 | 0.21 | 0.14 | yes |
| whole | whole | −409.4168 | −393.2419 | −0.135 | O–C 1.13 | C–F 3.05, O–F 3.11 | 0.94 | 0.07 | yes |
| whole | whole | −409.4020 | −393.2419 | −0.121 | O–C 1.13 | C–F 2.95, O–F 3.08 | 1.11 | 0.05 | yes |
| whole | whole | −409.3780 | −393.2419 | −0.097 | O–C 1.13 | C–F 3.11, O–F 3.13 | 1.46 | 0.16 | yes |
| whole | whole | −409.3693 | −393.2419 | −0.088 | O–C 1.13 | C–Tl 3.68, O–Tl 3.87 | 0.84 | 0.10 | yes |
| whole | whole | −409.3600 | −393.2419 | −0.079 | O–C 1.13 | C–Tl 3.64, O–Tl 3.73 | 1.06 | 0.10 | yes |
| whole | whole | −409.3445 | −393.2419 | −0.063 | O–C 1.13 | O–F 3.09, C–F 3.09 | 2.60 | 0.13 | yes |
| whole | whole | −409.3290 | −393.2419 | −0.048 | O–C 1.13 | C–F 3.12, O–F 3.16 | 2.68 | 0.19 | yes |

### NH₃

| Started | Ended | Energy (eV) | E_slab (eV) | Adsorption energy (eV) | Its bonds (Å) | Closest contacts (Å) | Height (Å) | Face's largest move (Å) | Counts |
| --- | --- | --- | --- | --- | --- | --- | --- | --- | --- |
| whole | whole | −415.2652 | −393.2419 | −1.247 | N–H 1.01, N–H 1.01, N–H 1.03 | H–F 1.86, N–Ga 2.07 | −0.46 | 1.04 | yes |
| whole | whole | −414.9889 | −393.2419 | −0.970 | N–H 1.02, N–H 1.02, N–H 1.03 | N–Ga 2.07, H–F 2.42 | 0.65 | 0.77 | yes |
| whole | whole | −414.9294 | −393.2419 | −0.911 | N–H 1.01, N–H 1.01, N–H 1.01 | N–Ga 2.09, H–F 2.56 | 0.04 | 2.15 | yes |
| whole | whole | −414.5641 | −393.2419 | −0.545 | N–H 1.01, N–H 1.01, N–H 1.02 | H–F 1.90, N–Tl 2.89 | −0.54 | 0.35 | yes |
| whole | whole | −414.5632 | −393.2419 | −0.545 | N–H 1.01, N–H 1.01, N–H 1.02 | H–F 1.91, N–Tl 2.85 | −0.58 | 0.12 | yes |
| whole | whole | −414.5556 | −393.2419 | −0.537 | N–H 1.01, N–H 1.01, N–H 1.02 | H–F 1.84, N–Tl 2.80 | −0.32 | 0.19 | yes |
| whole | whole | −414.5343 | −393.2419 | −0.516 | N–H 1.01, N–H 1.01, N–H 1.02 | H–F 1.96, N–Tl 2.88 | −0.81 | 0.14 | yes |
| whole | whole | −414.4830 | −393.2419 | −0.464 | N–H 1.01, N–H 1.01, N–H 1.02 | H–F 1.92, N–F 2.80 | −0.03 | 0.35 | yes |
| whole | whole | −414.4549 | −393.2419 | −0.436 | N–H 1.01, N–H 1.01, N–H 1.02 | H–F 2.06, N–Tl 2.83 | 0.01 | 0.21 | yes |
| whole | whole | −414.3826 | −393.2419 | −0.364 | N–H 1.01, N–H 1.01, N–H 1.01 | H–F 2.12, N–F 2.91 | −1.03 | 0.12 | yes |
| whole | whole | −414.3447 | −393.2419 | −0.326 | N–H 1.01, N–H 1.01, N–H 1.01 | H–F 2.43, N–F 2.91 | 0.46 | 0.24 | yes |
| whole | whole | −414.2059 | −393.2419 | −0.187 | N–H 1.01, N–H 1.01, N–H 1.01 | H–F 2.04, N–F 3.05 | 0.17 | 0.10 | yes |
| whole | whole | −414.0038 | −393.2419 | 0.015 | N–H 1.01, N–H 1.01, N–H 1.01 | H–F 2.89, N–F 3.76 | 3.02 | 0.17 | yes |
| whole | whole | −414.0006 | −393.2419 | 0.018 | N–H 1.01, N–H 1.01, N–H 1.01 | H–F 2.64, N–F 3.20 | 2.64 | 0.22 | yes |

For the most strongly bound try, NH₃, E = −415.2652 − (−393.2419) − (−20.7768) = −1.247 eV. The whole search took 8 minutes on a machine with 60 CPU cores.

## Result

| Molecule | PET-MAD (eV) | Closest contacts (Å) |
| --- | --- | --- |
| NH₃ | −1.25 | H–F 1.86, N–Ga 2.07 |
| H₂O | −1.17 | H–F 1.50, O–Ga 2.07 |
| H₂O, split | −0.59 or lower | H–F 1.03, O–Ga 1.78 |
| CO₂ | −0.54 | C–F 2.71, O–F 2.91 |
| CO | −0.24 | C–F 3.02, O–F 3.12 |

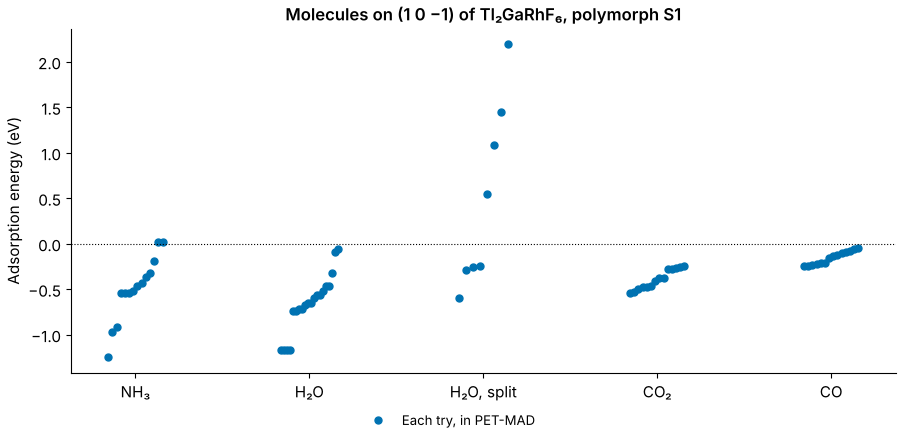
The adsorption energy at the end of each try that counts. Below zero the molecule is bound.

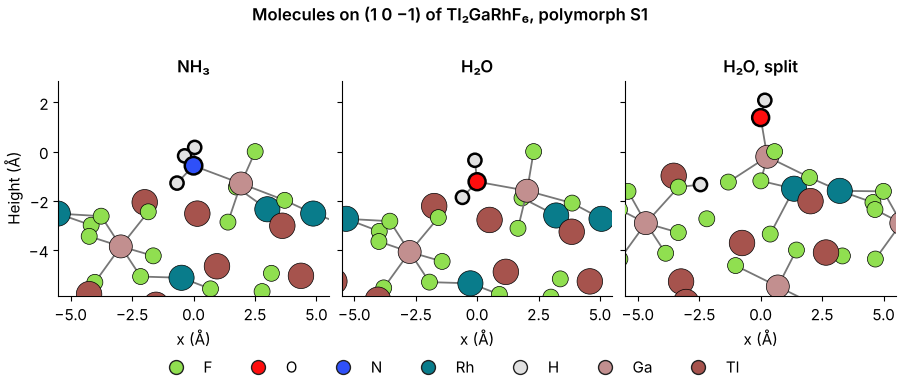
The geometries of the most strongly bound molecules in PET-MAD, seen along y, with a slice of the slab 7.2 Å deep. The molecule's atoms have heavy outlines and are drawn in front, and heights are from the face's outermost atom, which can lie outside the slice.

## Limits

These are static energies at 0 K for one molecule in each cell, with no zero-point energy or entropy. No barrier to splitting was calculated, and a search from random starts can miss the lowest site. Molecules with a spin, such as O₂, were left out, as PET-MAD has none. CO₂ was only started straight, and its lowest try stayed nearly so. Bent and bonded to the face, it might bind far more strongly. The lowest try of H₂O, split hadn't finished relaxing, so its energy is an upper bound in PET-MAD. Under NH₃ an atom of the face moves 1.0 Å. Under H₂O an atom of the face moves 1.0 Å. Under H₂O, split, an atom of the face moves 1.7 Å. Spin–orbit coupling is left out, though it is strong in Tl. No try has a value in DFT, so these have no error bar.

## Warnings and later runs

These are from the report's output for this calculation, and apply here too.

PET-MAD usually overbinds CO₂. On other faces, DFT bound it more weakly in 95% of 257 checks, by a median of 0.15 eV, or 28%.
